# The electronic properties of each polymorph of KRb3Ca6Au2F18

The nominal charges in KRb3Ca6Au2F18 are K +1, Rb +1, Ca +2, Au +1 and F -1. A search with a learned interatomic potential found its low states, of which a few were chosen to stand for the rest. The states were relaxed in DFT (VASP 6.6.1, r²SCAN+rVV10, PAW, a cutoff of 600 eV, no spin-orbit coupling and no U), keeping their symmetry. They were picked by the potential's energies, as the lowest states of the close polymorphs and of some unlike ones, with samples of the orderings, so some low states are left out. The relaxations used a coarser k-mesh than the final energies and bands. A structure is given by its space group, its conventional cell in Å and degrees, and one atom of each site, with its Wyckoff position and fractional coordinates. Wave vectors and meshes refer to the primitive cell that was calculated, which isn't always the one printed. An atom's neighbours are those within 1.2 times the distance of its nearest, with each distance scaled by the two atoms' covalent radii, and any within the sum of those radii.

The states, with their space group (at a looser tolerance than in the listed structures), their energy in meV per atom above the lowest in DFT and in the learned potential, their volume in Å³/atom, and their r²SCAN+rVV10 gap in eV:
F1-1 (one ordering of polymorph F1), P21: 0.0, 0.0, 16.05, 2.89 (6.26 in the hybrid)
F1-10 (an ordering of polymorph F1), P1: +0.9, +0.5, 16.08, 2.89 (6.24 in the hybrid)
F1-15 (an ordering of polymorph F1), P1: +1.5, +0.8, 16.10, 3.10 (6.46 in the hybrid)
S5 (an ordered state), Pm: +1.6, +0.4, 16.21, 2.77 (6.21 in the hybrid)
S20 (an ordered state), Pm: +1.6, +1.5, 16.11, 2.67 (6.08 in the hybrid)
S23 (an ordered state), Pm: +2.0, +1.6, 16.07, 2.78 (6.13 in the hybrid)
F1-26 (an ordering of polymorph F1), P1: +2.5, +1.6, 16.10, 3.05 (6.42 in the hybrid)
F2-1 (one ordering of polymorph S23), P1: +3.8, +3.3, 16.05, 2.92 (6.30 in the hybrid)
F3-1 (one ordering of polymorph F3), P1: +4.7, +6.1, 15.98, 2.83 (6.24 in the hybrid)
F2-3 (an ordering of polymorph S23), P1: +5.2, +4.2, 16.12, 2.95 (6.31 in the hybrid)
F2-6 (an ordering of polymorph S23), P1: +5.8, +4.5, 16.16, 3.05 (6.40 in the hybrid)
F3-16 (an ordered state), P1: +6.4, +7.2, 15.93, 2.89 (6.30 in the hybrid)
S86 (an ordered state), P1: +6.5, +7.0, 15.97, 2.79 (6.19 in the hybrid)
S106 (an ordered state), Cm: +6.6, +7.8, 15.96, 2.75 (6.08 in the hybrid)
F2-12 (an ordering of polymorph S23), P1: +6.9, +6.0, 16.11, 2.98 (6.35 in the hybrid)
F3-11 (an ordering of polymorph F3), P1: +7.2, +7.0, 16.05, 2.69 (6.11 in the hybrid)
F3-66 (an ordering of polymorph F3), P1: +8.3, +8.1, 16.07, 2.66 (6.09 in the hybrid)
F3-172 (an ordering of polymorph F3), P1: +9.7, +10.0, 16.04, 2.77 (6.23 in the hybrid)
S569 (an ordered state of polymorph S578), P1: +21.5, +20.1, 16.45, 3.23 (6.93 in the hybrid)
S578 (an ordered state), P1: +21.7, +20.3, 16.46, 3.22 (6.92 in the hybrid)
F4-1 (one ordering of polymorph S578), P-1: +26.6, +26.4, 16.55, 3.22 (6.91 in the hybrid)
F4-7 (an ordering of polymorph S578), P1: +27.4, +27.1, 16.57, 3.23 (6.92 in the hybrid)
S1015 (an ordered state), P1: +27.5, +25.3, 16.74, 3.25 (6.95 in the hybrid)
F4-41 (an ordering of polymorph S578), P1: +34.1, +33.1, 16.51, 2.90 (6.68 in the hybrid)
F4-171 (an ordering of polymorph S578), P1: +37.1, +36.5, 16.54, 3.12 (6.93 in the hybrid)
S1829 (an ordered state), P1: +38.9, +34.0, 17.31, 4.07 (7.65 in the hybrid)
F1-SQS (a special quasirandom structure of polymorph F1), P1: +44.1, +44.0, 16.38, 2.92 (6.48 in the hybrid)
The hybrid's share of exact exchange is 1/ε∞. For S5, S1015, S1829, F1-15, F1-26, F1-10, S569, S578, F4-1, F4-41, F4-7, F4-171, S23, F2-1, F2-6, F2-12, F2-3, S20, F3-1, F3-66, F3-11, F3-172, S86, F3-16 and S106 it was taken from another low structure's ε∞. Any other ordering takes its framework's.

The polymorphs in DFT, with the static energy of the lowest state calculated for each, in meV per atom above the lowest of all and then against the competing mixture:
F1: 0.0, +79.7
S5: +1.6, +81.3
S20: +1.6, +81.3
S23: +2.0, +81.8
F3: +4.7, +84.5
F3-16: +6.4, +86.1
S86: +6.5, +86.3
S106: +6.6, +86.3
S578: +21.5, +101.2
S1015: +27.5, +107.2
S1829: +38.9, +118.6
In static DFT KRb3Ca6Au2F18 lies 79.7 meV/atom above CaF2, KF, KAuF4, Au and RbCaF3, which are DFT's lowest mixture of the solids that the potential put in a mixture at any temperature. With the potential's free energies shifted by DFT, the lowest polymorph with DFT and its free energy above the products in meV per atom are F1 at +80.6 at 100 K, F1 at +82.4 at 300 K, F1 at +83.8 at 450 K, F1 at +85.0 at 600 K and S578 at +82.8 at 900 K. On that basis, at 100 K KRb3Ca6Au2F18 is unstable, and would split into Au, CaF2, KAuF4, KF and RbCaF3; at 300, 450, 600 and 900 K it is unstable, and would split into Au, CaF2, KAuF4, KCaF3 and RbCaF3.

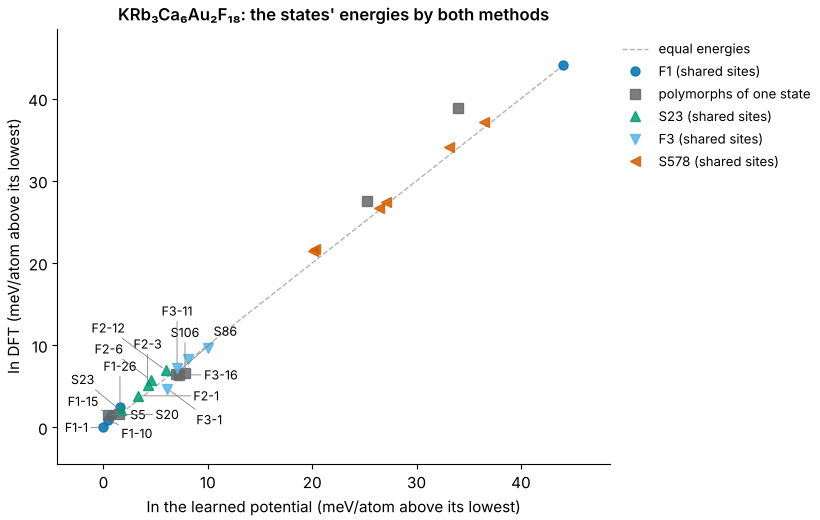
The static energies of the 27 states relaxed in r²SCAN+rVV10 against the learned potential's, by polymorph. Both put F1-1 lowest. After a common shift the two differ by 1.2 meV/atom, as a root mean square.

## Each polymorph's properties

Each polymorph has its own properties, averaged over its own orderings and no others. An ordering's share is the potential's, for all the orderings that it stands for, times the Boltzmann factor of what DFT changes in the energy of its cell. Where one ordering's DFT energy is rough, its polymorph keeps the potential's shares, and DFT moves no weight. An error of 1 meV per atom in a large cell is several kT, so DFT's shares can fall on one ordering by chance, and the average under the potential's own shares follows in brackets. The spread is that over the orderings. The polymorphs' properties are for static structures, with no thermal expansion and no shift of the gap by vibrations.

Polymorph F1 at 100 K: F1-1 100%. That is 1.0 effective orderings, and DFT moved 7.3% of the weight.
volume: 16.05 Å³/atom, spread 0.00 (16.05)
r²SCAN+rVV10 gap: 2.885 eV, spread 0.002 (2.888)
r²SCAN+rVV10 direct gap: 3.422 eV, spread 0.003 (3.427)
gap in the hybrid: 6.265 eV, spread 0.002 (6.265)
mean inverse hole mass: 0.26 per electron mass, spread 0.00 (0.26)
mean inverse electron mass: 0.24 per electron mass, spread 0.00 (0.24)
framework's ε∞: 2.41

Polymorph F1 at 200 K: F1-1 93%, F1-10 6.2%. That is 1.1 effective orderings, and DFT moved 22% of the weight.
volume: 16.05 Å³/atom, spread 0.01 (16.06)
r²SCAN+rVV10 gap: 2.887 eV, spread 0.018 (2.906)
r²SCAN+rVV10 direct gap: 3.426 eV, spread 0.029 (3.457)
gap in the hybrid: 6.265 eV, spread 0.018 (6.278)
mean inverse hole mass: 0.26 per electron mass, spread 0.01 (0.27)
mean inverse electron mass: 0.24 per electron mass, spread 0.01 (0.24)
framework's ε∞: 2.41, over 93% of the weight

Polymorph F1 at 300 K: F1-1 82%, F1-10 13%, F1-15 3.9%. That is 1.4 effective orderings, and DFT moved 25% of the weight.
volume: 16.06 Å³/atom, spread 0.01 (16.07)
r²SCAN+rVV10 gap: 2.895 eV, spread 0.042 (2.926)
r²SCAN+rVV10 direct gap: 3.439 eV, spread 0.063 (3.487)
gap in the hybrid: 6.270 eV, spread 0.040 (6.294)
mean inverse hole mass: 0.26 per electron mass, spread 0.01 (0.28)
mean inverse electron mass: 0.24 per electron mass, spread 0.02 (0.24)
framework's ε∞: 2.41, over 82% of the weight

Polymorph F1 at 450 K: F1-1 67%, F1-10 20%, F1-15 11%, F1-26 1.7%. That is 2.0 effective orderings, and DFT moved 22% of the weight.
volume: 16.06 Å³/atom, spread 0.02 (16.07)
r²SCAN+rVV10 gap: 2.912 eV, spread 0.067 (2.946)
r²SCAN+rVV10 direct gap: 3.466 eV, spread 0.100 (3.518)
gap in the hybrid: 6.283 eV, spread 0.064 (6.312)
mean inverse hole mass: 0.27 per electron mass, spread 0.02 (0.28)
mean inverse electron mass: 0.24 per electron mass, spread 0.02 (0.24)
framework's ε∞: 2.41, over 67% of the weight

Polymorph F1 at 600 K: F1-1 57%, F1-10 23%, F1-15 17%, F1-26 3.4%. That is 2.5 effective orderings, and DFT moved 18% of the weight.
volume: 16.07 Å³/atom, spread 0.02 (16.08)
r²SCAN+rVV10 gap: 2.928 eV, spread 0.081 (2.958)
r²SCAN+rVV10 direct gap: 3.490 eV, spread 0.120 (3.536)
gap in the hybrid: 6.296 eV, spread 0.077 (6.323)
mean inverse hole mass: 0.28 per electron mass, spread 0.03 (0.29)
mean inverse electron mass: 0.24 per electron mass, spread 0.02 (0.24)
framework's ε∞: 2.41, over 57% of the weight

Polymorph F1 at 750 K: F1-1 50%, F1-10 24%, F1-15 21%, F1-26 5.0%. That is 2.8 effective orderings, and DFT moved 14% of the weight.
volume: 16.07 Å³/atom, spread 0.02 (16.08)
r²SCAN+rVV10 gap: 2.939 eV, spread 0.088 (2.966)
r²SCAN+rVV10 direct gap: 3.508 eV, spread 0.130 (3.548)
gap in the hybrid: 6.306 eV, spread 0.085 (6.330)
mean inverse hole mass: 0.28 per electron mass, spread 0.03 (0.29)
mean inverse electron mass: 0.24 per electron mass, spread 0.03 (0.24)
framework's ε∞: 2.41, over 50% of the weight

Polymorph F1 at 900 K: F1-1 45%, F1-10 25%, F1-15 24%, F1-26 6.4%. That is 3.1 effective orderings, and DFT moved 12% of the weight.
volume: 16.07 Å³/atom, spread 0.02 (16.08)
r²SCAN+rVV10 gap: 2.948 eV, spread 0.092 (2.971)
r²SCAN+rVV10 direct gap: 3.522 eV, spread 0.136 (3.556)
gap in the hybrid: 6.314 eV, spread 0.089 (6.335)
mean inverse hole mass: 0.28 per electron mass, spread 0.03 (0.29)
mean inverse electron mass: 0.24 per electron mass, spread 0.03 (0.24)
framework's ε∞: 2.41, over 45% of the weight

Polymorph F1 at 1050 K: F1-1 41%, F1-15 26%, F1-10 25%, F1-26 7.5%. That is 3.2 effective orderings, and DFT moved 10% of the weight.
volume: 16.08 Å³/atom, spread 0.02 (16.08)
r²SCAN+rVV10 gap: 2.955 eV, spread 0.094 (2.975)
r²SCAN+rVV10 direct gap: 3.532 eV, spread 0.139 (3.562)
gap in the hybrid: 6.321 eV, spread 0.092 (6.339)
mean inverse hole mass: 0.29 per electron mass, spread 0.03 (0.29)
mean inverse electron mass: 0.24 per electron mass, spread 0.03 (0.24)
framework's ε∞: 2.41, over 41% of the weight

Polymorph F1 at 1200 K: F1-1 39%, F1-15 28%, F1-10 25%, F1-26 8.5%. That is 3.4 effective orderings, and DFT moved 8.9% of the weight.
volume: 16.08 Å³/atom, spread 0.02 (16.08)
r²SCAN+rVV10 gap: 2.961 eV, spread 0.096 (2.978)
r²SCAN+rVV10 direct gap: 3.540 eV, spread 0.141 (3.566)
gap in the hybrid: 6.325 eV, spread 0.093 (6.342)
mean inverse hole mass: 0.29 per electron mass, spread 0.03 (0.29)
mean inverse electron mass: 0.24 per electron mass, spread 0.03 (0.24)
framework's ε∞: 2.41, over 39% of the weight

Polymorph F1 at 1500 K: F1-1 35%, F1-15 31%, F1-10 24%, F1-26 10%. That is 3.5 effective orderings, and DFT moved 7.2% of the weight.
volume: 16.08 Å³/atom, spread 0.02 (16.08)
r²SCAN+rVV10 gap: 2.968 eV, spread 0.097 (2.982)
r²SCAN+rVV10 direct gap: 3.551 eV, spread 0.143 (3.572)
gap in the hybrid: 6.333 eV, spread 0.095 (6.346)
mean inverse hole mass: 0.29 per electron mass, spread 0.03 (0.29)
mean inverse electron mass: 0.24 per electron mass, spread 0.03 (0.24)
framework's ε∞: 2.41, over 35% of the weight

Polymorph F1 at 1800 K: F1-1 33%, F1-15 32%, F1-10 24%, F1-26 11%. That is 3.6 effective orderings, and DFT moved 6.0% of the weight.
volume: 16.08 Å³/atom, spread 0.02 (16.08)
r²SCAN+rVV10 gap: 2.973 eV, spread 0.098 (2.985)
r²SCAN+rVV10 direct gap: 3.559 eV, spread 0.144 (3.576)
gap in the hybrid: 6.337 eV, spread 0.096 (6.348)
mean inverse hole mass: 0.29 per electron mass, spread 0.03 (0.30)
mean inverse electron mass: 0.24 per electron mass, spread 0.03 (0.24)
framework's ε∞: 2.41, over 33% of the weight

Polymorph S5, which is taken as one ordered structure:
volume: 16.21 Å³/atom
r²SCAN+rVV10 gap: 2.769 eV
r²SCAN+rVV10 direct gap: 3.188 eV
gap in the hybrid: 6.211 eV
mean inverse hole mass: 0.45 per electron mass
mean inverse electron mass: 0.22 per electron mass

Polymorph S20, which is taken as one ordered structure:
volume: 16.11 Å³/atom
r²SCAN+rVV10 gap: 2.675 eV
r²SCAN+rVV10 direct gap: 3.175 eV
gap in the hybrid: 6.078 eV
mean inverse hole mass: 0.23 per electron mass
mean inverse electron mass: 0.18 per electron mass

Polymorph S23 at 100 K, from its state S23 alone, its lowest in free energy:
volume: 16.07 Å³/atom
r²SCAN+rVV10 gap: 2.780 eV
r²SCAN+rVV10 direct gap: 3.330 eV
gap in the hybrid: 6.132 eV
mean inverse hole mass: 0.27 per electron mass
mean inverse electron mass: 0.21 per electron mass

Polymorph S23 at 200 K, from its state S23 alone, its lowest in free energy:
volume: 16.07 Å³/atom
r²SCAN+rVV10 gap: 2.780 eV
r²SCAN+rVV10 direct gap: 3.330 eV
gap in the hybrid: 6.132 eV
mean inverse hole mass: 0.27 per electron mass
mean inverse electron mass: 0.21 per electron mass

Polymorph S23 at 300 K, from its state S23 alone, its lowest in free energy:
volume: 16.07 Å³/atom
r²SCAN+rVV10 gap: 2.780 eV
r²SCAN+rVV10 direct gap: 3.330 eV
gap in the hybrid: 6.132 eV
mean inverse hole mass: 0.27 per electron mass
mean inverse electron mass: 0.21 per electron mass

Polymorph S23 at 450 K, from its state S23 alone, its lowest in free energy:
volume: 16.07 Å³/atom
r²SCAN+rVV10 gap: 2.780 eV
r²SCAN+rVV10 direct gap: 3.330 eV
gap in the hybrid: 6.132 eV
mean inverse hole mass: 0.27 per electron mass
mean inverse electron mass: 0.21 per electron mass

Polymorph S23 at 600 K, from its state S23 alone, its lowest in free energy:
volume: 16.07 Å³/atom
r²SCAN+rVV10 gap: 2.780 eV
r²SCAN+rVV10 direct gap: 3.330 eV
gap in the hybrid: 6.132 eV
mean inverse hole mass: 0.27 per electron mass
mean inverse electron mass: 0.21 per electron mass

Polymorph S23 at 750 K, from its state S23 alone, its lowest in free energy:
volume: 16.07 Å³/atom
r²SCAN+rVV10 gap: 2.780 eV
r²SCAN+rVV10 direct gap: 3.330 eV
gap in the hybrid: 6.132 eV
mean inverse hole mass: 0.27 per electron mass
mean inverse electron mass: 0.21 per electron mass

Polymorph S23 at 900 K: F2-3 38%, F2-6 25%, F2-12 21%, F2-1 16%. That is 3.6 effective orderings, and DFT moved 5.9% of the weight.
volume: 16.11 Å³/atom, spread 0.03 (16.12)
r²SCAN+rVV10 gap: 2.975 eV, spread 0.047 (2.982)
r²SCAN+rVV10 direct gap: 3.096 eV, spread 0.248 (3.067)
gap in the hybrid: 6.343 eV, spread 0.037 (6.348)
mean inverse hole mass: 0.58 per electron mass, spread 0.03 (0.58)
mean inverse electron mass: 0.30 per electron mass, spread 0.01 (0.30)

Polymorph S23 at 1050 K: F2-3 36%, F2-6 26%, F2-12 24%, F2-1 13%. That is 3.6 effective orderings, and DFT moved 4.8% of the weight.
volume: 16.12 Å³/atom, spread 0.03 (16.12)
r²SCAN+rVV10 gap: 2.978 eV, spread 0.047 (2.984)
r²SCAN+rVV10 direct gap: 3.079 eV, spread 0.230 (3.058)
gap in the hybrid: 6.345 eV, spread 0.037 (6.350)
mean inverse hole mass: 0.58 per electron mass, spread 0.03 (0.58)
mean inverse electron mass: 0.30 per electron mass, spread 0.01 (0.30)

Polymorph S23 at 1200 K: F2-3 34%, F2-12 27%, F2-6 27%, F2-1 12%. That is 3.6 effective orderings, and DFT moved 4.0% of the weight.
volume: 16.12 Å³/atom, spread 0.03 (16.12)
r²SCAN+rVV10 gap: 2.980 eV, spread 0.046 (2.985)
r²SCAN+rVV10 direct gap: 3.068 eV, spread 0.216 (3.052)
gap in the hybrid: 6.347 eV, spread 0.037 (6.351)
mean inverse hole mass: 0.58 per electron mass, spread 0.03 (0.58)
mean inverse electron mass: 0.30 per electron mass, spread 0.01 (0.30)

Polymorph S23 at 1500 K: F2-12 32%, F2-3 32%, F2-6 27%, F2-1 9.3%. That is 3.5 effective orderings, and DFT moved 3.0% of the weight.
volume: 16.12 Å³/atom, spread 0.03 (16.12)
r²SCAN+rVV10 gap: 2.983 eV, spread 0.045 (2.987)
r²SCAN+rVV10 direct gap: 3.053 eV, spread 0.195 (3.043)
gap in the hybrid: 6.350 eV, spread 0.036 (6.353)
mean inverse hole mass: 0.58 per electron mass, spread 0.03 (0.58)
mean inverse electron mass: 0.30 per electron mass, spread 0.01 (0.30)

Polymorph S23 at 1800 K: F2-12 37%, F2-3 29%, F2-6 27%, F2-1 7.7%. That is 3.4 effective orderings, and DFT moved 2.3% of the weight.
volume: 16.12 Å³/atom, spread 0.03 (16.12)
r²SCAN+rVV10 gap: 2.985 eV, spread 0.043 (2.988)
r²SCAN+rVV10 direct gap: 3.043 eV, spread 0.179 (3.036)
gap in the hybrid: 6.352 eV, spread 0.035 (6.354)
mean inverse hole mass: 0.58 per electron mass, spread 0.03 (0.58)
mean inverse electron mass: 0.30 per electron mass, spread 0.01 (0.30)

Polymorph F3 at 100 K: F3-1 100%. That is 1.0 effective orderings, and DFT moved 5.1% of the weight.
volume: 15.98 Å³/atom, spread 0.00 (15.98)
r²SCAN+rVV10 gap: 2.828 eV, spread 0.000 (2.821)
r²SCAN+rVV10 direct gap: 3.261 eV, spread 0.000 (3.248)
gap in the hybrid: 6.237 eV, spread 0.000 (6.230)
mean inverse hole mass: 0.20 per electron mass, spread 0.00 (0.20)
mean inverse electron mass: 0.20 per electron mass, spread 0.00 (0.20)

Polymorph F3 at 200 K: F3-1 100%. That is 1.0 effective orderings, and DFT moved 44% of the weight.
volume: 15.98 Å³/atom, spread 0.00 (16.01)
r²SCAN+rVV10 gap: 2.827 eV, spread 0.008 (2.764)
r²SCAN+rVV10 direct gap: 3.260 eV, spread 0.015 (3.142)
gap in the hybrid: 6.236 eV, spread 0.007 (6.178)
mean inverse hole mass: 0.20 per electron mass, spread 0.00 (0.18)
mean inverse electron mass: 0.20 per electron mass, spread 0.00 (0.22)

Polymorph F3 at 300 K: F3-1 94%, F3-11 4.4%, F3-66 1.5%. That is 1.1 effective orderings, and DFT moved 65% of the weight.
volume: 15.98 Å³/atom, spread 0.02 (16.03)
r²SCAN+rVV10 gap: 2.819 eV, spread 0.035 (2.723)
r²SCAN+rVV10 direct gap: 3.245 eV, spread 0.064 (3.069)
gap in the hybrid: 6.229 eV, spread 0.032 (6.141)
mean inverse hole mass: 0.20 per electron mass, spread 0.01 (0.17)
mean inverse electron mass: 0.20 per electron mass, spread 0.01 (0.23)

Polymorph F3 at 450 K: F3-1 65%, F3-11 19%, F3-66 14%, F3-172 2.0%. That is 2.1 effective orderings, and DFT moved 51% of the weight.
volume: 16.01 Å³/atom, spread 0.04 (16.05)
r²SCAN+rVV10 gap: 2.776 eV, spread 0.072 (2.698)
r²SCAN+rVV10 direct gap: 3.171 eV, spread 0.134 (3.031)
gap in the hybrid: 6.191 eV, spread 0.065 (6.121)
mean inverse hole mass: 0.19 per electron mass, spread 0.03 (0.16)
mean inverse electron mass: 0.21 per electron mass, spread 0.02 (0.23)

Polymorph F3 at 600 K: F3-1 36%, F3-66 31%, F3-11 27%, F3-172 6.1%. That is 3.3 effective orderings, and DFT moved 29% of the weight.
volume: 16.03 Å³/atom, spread 0.04 (16.05)
r²SCAN+rVV10 gap: 2.735 eV, spread 0.076 (2.690)
r²SCAN+rVV10 direct gap: 3.106 eV, spread 0.150 (3.024)
gap in the hybrid: 6.156 eV, spread 0.069 (6.115)
mean inverse hole mass: 0.18 per electron mass, spread 0.04 (0.16)
mean inverse electron mass: 0.22 per electron mass, spread 0.02 (0.24)

Polymorph F3 at 750 K: F3-66 40%, F3-11 28%, F3-1 22%, F3-172 10%. That is 3.4 effective orderings, and DFT moved 18% of the weight.
volume: 16.04 Å³/atom, spread 0.03 (16.05)
r²SCAN+rVV10 gap: 2.714 eV, spread 0.069 (2.687)
r²SCAN+rVV10 direct gap: 3.080 eV, spread 0.153 (3.027)
gap in the hybrid: 6.140 eV, spread 0.066 (6.115)
mean inverse hole mass: 0.18 per electron mass, spread 0.04 (0.17)
mean inverse electron mass: 0.23 per electron mass, spread 0.02 (0.24)

Polymorph F3 at 900 K: F3-66 45%, F3-11 26%, F3-1 14%, F3-172 14%. That is 3.2 effective orderings, and DFT moved 12% of the weight.
volume: 16.05 Å³/atom, spread 0.03 (16.06)
r²SCAN+rVV10 gap: 2.705 eV, spread 0.063 (2.687)
r²SCAN+rVV10 direct gap: 3.072 eV, spread 0.157 (3.034)
gap in the hybrid: 6.133 eV, spread 0.064 (6.116)
mean inverse hole mass: 0.18 per electron mass, spread 0.05 (0.17)
mean inverse electron mass: 0.23 per electron mass, spread 0.02 (0.23)

Polymorph F3 at 1050 K: F3-66 48%, F3-11 25%, F3-172 17%, F3-1 10%. That is 3.0 effective orderings, and DFT moved 9.5% of the weight.
volume: 16.05 Å³/atom, spread 0.03 (16.06)
r²SCAN+rVV10 gap: 2.702 eV, spread 0.060 (2.688)
r²SCAN+rVV10 direct gap: 3.074 eV, spread 0.163 (3.043)
gap in the hybrid: 6.132 eV, spread 0.063 (6.119)
mean inverse hole mass: 0.18 per electron mass, spread 0.05 (0.17)
mean inverse electron mass: 0.23 per electron mass, spread 0.02 (0.23)

Polymorph F3 at 1200 K: F3-66 49%, F3-11 23%, F3-172 21%, F3-1 7.8%. That is 3.0 effective orderings, and DFT moved 7.9% of the weight.
volume: 16.05 Å³/atom, spread 0.02 (16.06)
r²SCAN+rVV10 gap: 2.701 eV, spread 0.058 (2.690)
r²SCAN+rVV10 direct gap: 3.079 eV, spread 0.169 (3.052)
gap in the hybrid: 6.133 eV, spread 0.064 (6.121)
mean inverse hole mass: 0.18 per electron mass, spread 0.05 (0.18)
mean inverse electron mass: 0.23 per electron mass, spread 0.02 (0.23)

Polymorph F3 at 1500 K: F3-66 48%, F3-172 26%, F3-11 20%, F3-1 5.1%. That is 2.9 effective orderings, and DFT moved 6.1% of the weight.
volume: 16.05 Å³/atom, spread 0.02 (16.06)
r²SCAN+rVV10 gap: 2.702 eV, spread 0.057 (2.694)
r²SCAN+rVV10 direct gap: 3.095 eV, spread 0.180 (3.073)
gap in the hybrid: 6.136 eV, spread 0.065 (6.128)
mean inverse hole mass: 0.19 per electron mass, spread 0.06 (0.18)
mean inverse electron mass: 0.23 per electron mass, spread 0.02 (0.23)

Polymorph F3 at 1800 K: F3-66 47%, F3-172 32%, F3-11 18%, F3-1 3.8%. That is 2.8 effective orderings, and DFT moved 5.1% of the weight.
volume: 16.05 Å³/atom, spread 0.02 (16.06)
r²SCAN+rVV10 gap: 2.705 eV, spread 0.057 (2.699)
r²SCAN+rVV10 direct gap: 3.112 eV, spread 0.189 (3.094)
gap in the hybrid: 6.142 eV, spread 0.067 (6.135)
mean inverse hole mass: 0.20 per electron mass, spread 0.06 (0.19)
mean inverse electron mass: 0.23 per electron mass, spread 0.02 (0.23)

Polymorph F3-16, which is taken as one ordered structure:
volume: 15.93 Å³/atom
r²SCAN+rVV10 gap: 2.887 eV
r²SCAN+rVV10 direct gap: 3.392 eV
gap in the hybrid: 6.304 eV
mean inverse hole mass: 0.25 per electron mass
mean inverse electron mass: 0.29 per electron mass

Polymorph S86, which is taken as one ordered structure:
volume: 15.97 Å³/atom
r²SCAN+rVV10 gap: 2.794 eV
r²SCAN+rVV10 direct gap: 3.202 eV
gap in the hybrid: 6.185 eV
mean inverse hole mass: 0.20 per electron mass
mean inverse electron mass: 0.23 per electron mass

Polymorph S106, which is taken as one ordered structure:
volume: 15.96 Å³/atom
r²SCAN+rVV10 gap: 2.753 eV
r²SCAN+rVV10 direct gap: 2.762 eV
gap in the hybrid: 6.082 eV
mean inverse hole mass: 0.50 per electron mass
mean inverse electron mass: 0.21 per electron mass

Polymorph S578 at 100 K, from its state S569 alone, its lowest in free energy:
volume: 16.45 Å³/atom
r²SCAN+rVV10 gap: 3.226 eV
r²SCAN+rVV10 direct gap: 3.226 eV
gap in the hybrid: 6.926 eV
mean inverse hole mass: 0.24 per electron mass
mean inverse electron mass: 0.57 per electron mass

Polymorph S578 at 200 K, from its state S578 alone, its lowest in free energy:
volume: 16.46 Å³/atom
r²SCAN+rVV10 gap: 3.223 eV
r²SCAN+rVV10 direct gap: 3.223 eV
gap in the hybrid: 6.921 eV
mean inverse hole mass: 0.23 per electron mass
mean inverse electron mass: 0.57 per electron mass

Polymorph S578 at 300 K, from its state S578 alone, its lowest in free energy:
volume: 16.46 Å³/atom
r²SCAN+rVV10 gap: 3.223 eV
r²SCAN+rVV10 direct gap: 3.223 eV
gap in the hybrid: 6.921 eV
mean inverse hole mass: 0.23 per electron mass
mean inverse electron mass: 0.57 per electron mass

Polymorph S578 at 450 K: F4-1 61%, F4-7 39%. That is 1.9 effective orderings, and DFT moved 1.2% of the weight.
volume: 16.56 Å³/atom, spread 0.01 (16.56)
r²SCAN+rVV10 gap: 3.222 eV, spread 0.009 (3.222)
r²SCAN+rVV10 direct gap: 3.223 eV, spread 0.009 (3.222)
gap in the hybrid: 6.912 eV, spread 0.009 (6.912)
mean inverse hole mass: 0.20 per electron mass, spread 0.01 (0.20)
mean inverse electron mass: 0.58 per electron mass, spread 0.00 (0.58)

Polymorph S578 at 600 K: F4-1 55%, F4-7 44%. That is 2.0 effective orderings, and DFT moved 1.2% of the weight.
volume: 16.56 Å³/atom, spread 0.01 (16.56)
r²SCAN+rVV10 gap: 3.221 eV, spread 0.023 (3.220)
r²SCAN+rVV10 direct gap: 3.222 eV, spread 0.022 (3.220)
gap in the hybrid: 6.912 eV, spread 0.018 (6.911)
mean inverse hole mass: 0.20 per electron mass, spread 0.01 (0.20)
mean inverse electron mass: 0.58 per electron mass, spread 0.01 (0.58)

Polymorph S578 at 750 K: F4-1 50%, F4-7 48%, F4-41 1.8%. That is 2.1 effective orderings, and DFT moved 1.9% of the weight.
volume: 16.56 Å³/atom, spread 0.01 (16.56)
r²SCAN+rVV10 gap: 3.217 eV, spread 0.044 (3.211)
r²SCAN+rVV10 direct gap: 3.218 eV, spread 0.043 (3.212)
gap in the hybrid: 6.910 eV, spread 0.033 (6.906)
mean inverse hole mass: 0.20 per electron mass, spread 0.03 (0.20)
mean inverse electron mass: 0.58 per electron mass, spread 0.02 (0.58)

Polymorph S578 at 900 K: F4-7 48%, F4-1 46%, F4-41 4.6%, F4-171 1.2%. That is 2.2 effective orderings, and DFT moved 3.6% of the weight.
volume: 16.56 Å³/atom, spread 0.01 (16.56)
r²SCAN+rVV10 gap: 3.208 eV, spread 0.069 (3.196)
r²SCAN+rVV10 direct gap: 3.208 eV, spread 0.068 (3.197)
gap in the hybrid: 6.904 eV, spread 0.051 (6.896)
mean inverse hole mass: 0.19 per electron mass, spread 0.04 (0.19)
mean inverse electron mass: 0.58 per electron mass, spread 0.03 (0.59)

Polymorph S578 at 1050 K: F4-7 47%, F4-1 41%, F4-41 8.6%, F4-171 3.6%. That is 2.5 effective orderings, and DFT moved 5.4% of the weight.
volume: 16.56 Å³/atom, spread 0.02 (16.56)
r²SCAN+rVV10 gap: 3.192 eV, spread 0.093 (3.176)
r²SCAN+rVV10 direct gap: 3.193 eV, spread 0.091 (3.178)
gap in the hybrid: 6.895 eV, spread 0.068 (6.883)
mean inverse hole mass: 0.18 per electron mass, spread 0.05 (0.18)
mean inverse electron mass: 0.59 per electron mass, spread 0.04 (0.60)

Polymorph S578 at 1200 K: F4-7 43%, F4-1 36%, F4-41 13%, F4-171 7.7%. That is 3.0 effective orderings, and DFT moved 6.5% of the weight.
volume: 16.55 Å³/atom, spread 0.02 (16.55)
r²SCAN+rVV10 gap: 3.173 eV, spread 0.112 (3.154)
r²SCAN+rVV10 direct gap: 3.175 eV, spread 0.110 (3.156)
gap in the hybrid: 6.884 eV, spread 0.082 (6.871)
mean inverse hole mass: 0.17 per electron mass, spread 0.07 (0.16)
mean inverse electron mass: 0.60 per electron mass, spread 0.05 (0.61)

Polymorph S578 at 1500 K: F4-7 33%, F4-1 25%, F4-41 21%, F4-171 20%. That is 3.9 effective orderings, and DFT moved 6.4% of the weight.
volume: 16.55 Å³/atom, spread 0.02 (16.54)
r²SCAN+rVV10 gap: 3.134 eV, spread 0.130 (3.115)
r²SCAN+rVV10 direct gap: 3.139 eV, spread 0.127 (3.120)
gap in the hybrid: 6.867 eV, spread 0.100 (6.854)
mean inverse hole mass: 0.14 per electron mass, spread 0.08 (0.13)
mean inverse electron mass: 0.63 per electron mass, spread 0.07 (0.64)

Polymorph S578 at 1800 K: F4-171 35%, F4-41 25%, F4-7 23%, F4-1 17%. That is 3.8 effective orderings, and DFT moved 4.8% of the weight.
volume: 16.54 Å³/atom, spread 0.02 (16.54)
r²SCAN+rVV10 gap: 3.108 eV, spread 0.129 (3.093)
r²SCAN+rVV10 direct gap: 3.115 eV, spread 0.128 (3.100)
gap in the hybrid: 6.860 eV, spread 0.106 (6.849)
mean inverse hole mass: 0.12 per electron mass, spread 0.08 (0.11)
mean inverse electron mass: 0.66 per electron mass, spread 0.07 (0.66)

Polymorph S1015, which is taken as one ordered structure:
volume: 16.74 Å³/atom
r²SCAN+rVV10 gap: 3.246 eV
r²SCAN+rVV10 direct gap: 3.247 eV
gap in the hybrid: 6.950 eV
mean inverse hole mass: 0.15 per electron mass
mean inverse electron mass: 0.46 per electron mass

Polymorph S1829, which is taken as one ordered structure:
volume: 17.31 Å³/atom
r²SCAN+rVV10 gap: 4.073 eV
r²SCAN+rVV10 direct gap: 4.110 eV
gap in the hybrid: 7.649 eV
mean inverse hole mass: 0.13 per electron mass
mean inverse electron mass: 0.74 per electron mass

The average r²SCAN+rVV10 gap of polymorph F1 at 300 K, as each ordering's share times its value:
F1-1: 0.8224 × 2.885 = 2.3729
F1-10: 0.1347 × 2.893 = 0.3897
F1-15: 0.0393 × 3.095 = 0.1216
F1-26: 0.0036 × 3.050 = 0.0109
The sum is 2.8950 over shares of 0.9999, which gives 2.895 eV.

The average r²SCAN+rVV10 gap of polymorph F1 at 900 K, as each ordering's share times its value:
F1-1: 0.4492 × 2.885 = 1.2961
F1-10: 0.2459 × 2.893 = 0.7114
F1-15: 0.2412 × 3.095 = 0.7466
F1-26: 0.0637 × 3.050 = 0.1943
The sum is 2.9484 over shares of 1.0000, which gives 2.948 eV.

The average r²SCAN+rVV10 gap of polymorph S23 at 900 K, as each ordering's share times its value:
F2-3: 0.3792 × 2.947 = 1.1174
F2-6: 0.2481 × 3.048 = 0.7563
F2-12: 0.2106 × 2.983 = 0.6283
F2-1: 0.1621 × 2.916 = 0.4727
The sum is 2.9747 over shares of 1.0000, which gives 2.975 eV.

The average r²SCAN+rVV10 gap of polymorph F3 at 300 K, as each ordering's share times its value:
F3-1: 0.9400 × 2.828 = 2.6579
F3-11: 0.0436 × 2.690 = 0.1173
F3-66: 0.0153 × 2.655 = 0.0406
F3-172: 0.0011 × 2.773 = 0.0029
The sum is 2.8188 over shares of 1.0000, which gives 2.819 eV.

The average r²SCAN+rVV10 gap of polymorph F3 at 900 K, as each ordering's share times its value:
F3-66: 0.4544 × 2.655 = 1.2065
F3-11: 0.2637 × 2.690 = 0.7092
F3-1: 0.1420 × 2.828 = 0.4015
F3-172: 0.1399 × 2.773 = 0.3880
The sum is 2.7052 over shares of 1.0000, which gives 2.705 eV.

The average r²SCAN+rVV10 gap of polymorph S578 at 900 K, as each ordering's share times its value:
F4-7: 0.4816 × 3.230 = 1.5555
F4-1: 0.4602 × 3.217 = 1.4806
F4-41: 0.0458 × 2.896 = 0.1325
F4-171: 0.0124 × 3.123 = 0.0388
The sum is 3.2074 over shares of 1.0000, which gives 3.208 eV.

The mean density of states of polymorph F1 at 300 K, per eV and atom, every 0.2 eV from -8 eV, with each ordering's valence top or Fermi level at 0:
0.00 0.00 0.00 0.00 0.00 0.00 0.00 0.15 0.25 0.25 0.02 0.00 0.00 0.00 0.06 0.48 0.53 0.96 1.27 0.69 1.04 1.26 1.42 1.54 1.26 1.30 1.59 1.59 1.27 0.92 0.64 0.56 0.31 0.56 0.74 0.27 0.02 0.15 0.13 0.05 0.07 0.01 0.00 0.00 0.00 0.00 0.00 0.00 0.00 0.00 0.00 0.00 0.00 0.00 0.03 0.11 0.09 0.02 0.13 0.11 0.08 0.01 0.01 0.08 0.11 0.10 0.03 0.00 0.03 0.10 0.09 0.10 0.08 0.30 0.41 0.46 0.58 0.64 0.71 0.77 0.90 0.95 0.93 0.97

The mean density of states of polymorph F1 at 900 K, per eV and atom, every 0.2 eV from -8 eV, with each ordering's valence top or Fermi level at 0:
0.00 0.00 0.00 0.00 0.00 0.00 0.00 0.13 0.27 0.25 0.02 0.00 0.00 0.00 0.04 0.39 0.55 0.89 1.19 0.78 0.94 1.21 1.38 1.51 1.34 1.25 1.52 1.64 1.34 1.02 0.69 0.61 0.35 0.47 0.76 0.37 0.04 0.15 0.13 0.04 0.07 0.01 0.00 0.00 0.00 0.00 0.00 0.00 0.00 0.00 0.00 0.00 0.00 0.00 0.02 0.09 0.09 0.04 0.10 0.12 0.09 0.02 0.01 0.07 0.10 0.11 0.05 0.00 0.03 0.10 0.10 0.09 0.08 0.25 0.39 0.44 0.57 0.63 0.67 0.74 0.89 0.95 0.95 0.97

The mean density of states of polymorph S23 at 300 K, per eV and atom, every 0.2 eV from -8 eV, with each ordering's valence top or Fermi level at 0:
0.00 0.00 0.00 0.00 0.00 0.01 0.13 0.23 0.15 0.13 0.01 0.00 0.00 0.03 0.30 0.58 0.79 1.09 0.97 0.91 1.18 1.42 1.61 1.36 1.20 1.62 1.62 1.27 1.05 0.69 0.59 0.32 0.42 0.74 0.41 0.14 0.09 0.11 0.09 0.04 0.04 0.01 0.00 0.00 0.00 0.00 0.00 0.00 0.00 0.00 0.00 0.00 0.00 0.01 0.08 0.10 0.06 0.11 0.14 0.06 0.03 0.03 0.05 0.09 0.12 0.04 0.00 0.03 0.09 0.08 0.09 0.09 0.21 0.39 0.48 0.55 0.61 0.65 0.73 0.85 0.98 0.97 0.96 0.82

The mean density of states of polymorph S23 at 900 K, per eV and atom, every 0.2 eV from -8 eV, with each ordering's valence top or Fermi level at 0:
0.00 0.00 0.00 0.00 0.00 0.00 0.00 0.08 0.46 0.12 0.00 0.00 0.00 0.00 0.01 0.26 0.71 0.79 0.85 0.94 0.98 1.26 1.35 1.60 1.36 1.17 1.47 1.76 1.43 1.06 0.75 0.55 0.28 0.43 0.76 0.49 0.16 0.09 0.10 0.02 0.05 0.01 0.00 0.00 0.00 0.00 0.00 0.00 0.00 0.00 0.00 0.00 0.00 0.00 0.01 0.08 0.08 0.07 0.08 0.11 0.04 0.12 0.06 0.03 0.04 0.10 0.08 0.04 0.03 0.10 0.13 0.14 0.12 0.20 0.40 0.50 0.50 0.50 0.60 0.68 0.79 1.01 1.05 0.98 0.84

The mean density of states of polymorph F3 at 300 K, per eV and atom, every 0.2 eV from -8 eV, with each ordering's valence top or Fermi level at 0:
0.00 0.00 0.00 0.00 0.00 0.00 0.05 0.26 0.30 0.07 0.00 0.00 0.00 0.02 0.26 0.68 0.95 1.07 0.98 0.94 1.32 1.42 1.54 1.48 1.10 1.47 1.63 1.32 0.95 0.57 0.32 0.32 0.43 0.64 0.64 0.20 0.07 0.08 0.11 0.07 0.07 0.01 0.00 0.00 0.00 0.00 0.00 0.00 0.00 0.00 0.00 0.00 0.00 0.00 0.05 0.09 0.05 0.06 0.12 0.07 0.10 0.03 0.06 0.10 0.07 0.05 0.08 0.02 0.07 0.12 0.16 0.23 0.23 0.34 0.44 0.63 0.70 0.69 0.77 0.85 0.88 0.89 0.87

The mean density of states of polymorph F3 at 900 K, per eV and atom, every 0.2 eV from -8 eV, with each ordering's valence top or Fermi level at 0:
0.00 0.00 0.00 0.00 0.00 0.00 0.05 0.29 0.27 0.05 0.00 0.00 0.00 0.02 0.27 0.60 0.78 1.02 0.90 0.88 1.20 1.28 1.46 1.45 1.22 1.27 1.48 1.54 1.23 0.74 0.58 0.50 0.45 0.71 0.58 0.14 0.08 0.08 0.07 0.07 0.05 0.01 0.00 0.00 0.00 0.00 0.00 0.00 0.00 0.00 0.00 0.00 0.00 0.02 0.08 0.08 0.06 0.09 0.07 0.07 0.07 0.05 0.05 0.08 0.06 0.06 0.05 0.06 0.07 0.08 0.11 0.15 0.21 0.35 0.47 0.56 0.56 0.61 0.70 0.84 0.92 0.93 0.95

The mean density of states of polymorph S578 at 300 K, per eV and atom, every 0.2 eV from -8 eV, with each ordering's valence top or Fermi level at 0:
0.03 0.00 0.00 0.00 0.00 0.00 0.00 0.00 0.00 0.04 0.48 0.14 0.00 0.00 0.00 0.01 0.21 0.73 0.80 0.65 0.36 0.21 0.23 0.24 0.57 1.47 1.95 2.10 1.93 2.03 2.34 1.30 0.19 0.03 0.45 0.87 0.88 0.42 0.20 0.37 0.13 0.00 0.00 0.00 0.00 0.00 0.00 0.00 0.00 0.00 0.00 0.00 0.00 0.00 0.00 0.00 0.02 0.08 0.06 0.07 0.09 0.09 0.09 0.10 0.06 0.01 0.00 0.01 0.03 0.04 0.05 0.14 0.18 0.07 0.13 0.25 0.33 0.21 0.37 0.35 0.53 0.79 1.15 1.41 1.05 0.71 0.67 0.63

The mean density of states of polymorph S578 at 900 K, per eV and atom, every 0.2 eV from -8 eV, with each ordering's valence top or Fermi level at 0:
0.01 0.00 0.00 0.00 0.00 0.00 0.00 0.00 0.00 0.09 0.38 0.19 0.01 0.00 0.00 0.02 0.21 0.73 0.78 0.68 0.37 0.21 0.25 0.33 0.65 1.45 1.99 2.02 2.00 1.93 1.92 1.39 0.40 0.10 0.49 0.82 0.86 0.38 0.24 0.30 0.14 0.01 0.00 0.00 0.00 0.00 0.00 0.00 0.00 0.00 0.00 0.00 0.00 0.00 0.00 0.00 0.03 0.08 0.06 0.07 0.09 0.10 0.08 0.09 0.05 0.01 0.00 0.02 0.01 0.06 0.11 0.11 0.12 0.11 0.25 0.22 0.28 0.28 0.40 0.29 0.46 0.80 1.09 1.27 1.17 0.89 0.67

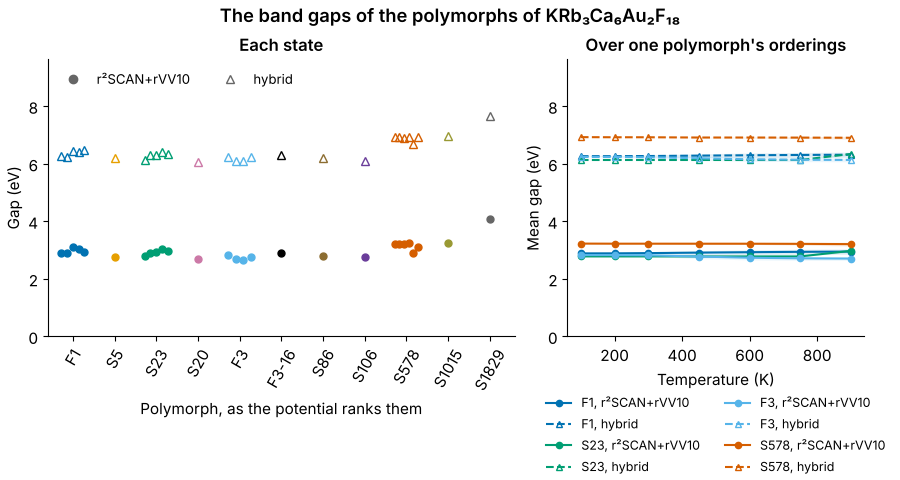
Left, the gaps of each polymorph's states that have DFT, with the hybrid's as triangles; in r²SCAN+rVV10 F1 has 2.89 to 3.10 eV, counting the cell that began quasirandom. Right, each polymorph with shared sites averaged over its own static orderings alone, with their spread shaded. In r²SCAN+rVV10 F1 has 2.90 eV at 300 K and 2.95 at 900 K; S23 has 2.78 eV at 300 K and 2.97 at 900 K; F3 has 2.82 eV at 300 K and 2.71 at 900 K; S578 has 3.22 eV at 300 K and 3.21 at 900 K. At some temperatures one state alone stands for S23 and S578.

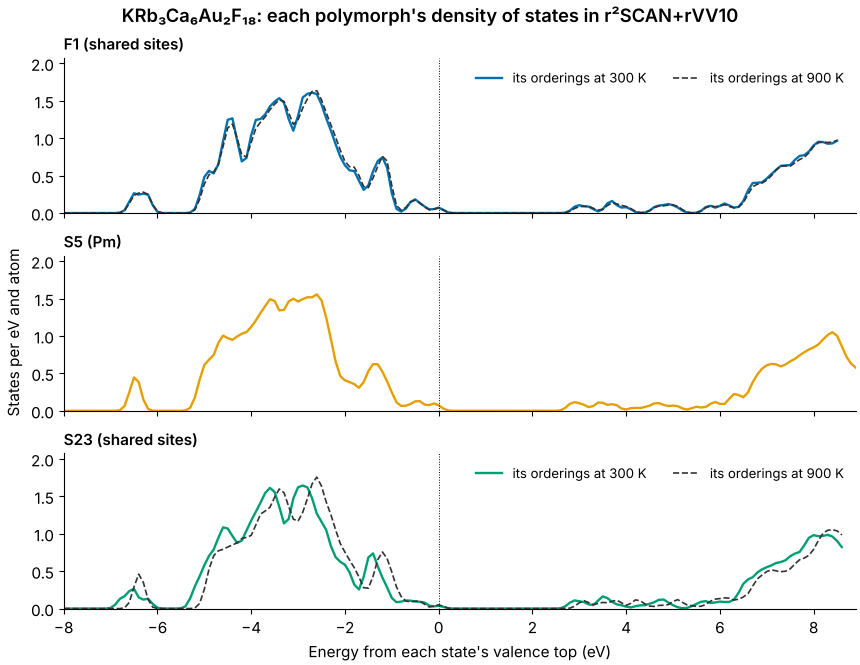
The density of states of F1, S5 and S23, the lowest 3 polymorphs in the potential at 300 K that have DFT. F1 and S23 are each averaged over its own static orderings, as weighted at 300 and 900 K. At some temperatures one state alone stands for S23. Each state's valence top is put at 0, and each is smeared by 0.1 eV.
